# Growing a film: the amorphous limit and substrates: HgXe2F6, polymorph S1

The nominal charges in HgXe2F6 are Hg +2, Xe +2 and F -1.

Five copies of S1, of 108 atoms each, were melted in the learned potential at 2000 K, which is superheated and no melting point, and held there for 8 ps. Each liquid was relaxed as it stood, and also cooled from 1500 to 400 K at 34.4 K/ps and then relaxed.

To melt it, the crystal was expanded and heated in steps. The slowest element's mean square displacement in each step, as the median of the five, and then in each held liquid over its second half:
```
1200 K  2.88 Å²
1600 K  6.35 Å²
2000 K  9.18 Å²
in the liquids: 18.6 12.8 16.0 9.5 13.4 Å²
```

Energies in meV/atom at 0 K. Strongest Bragg peak (S1 has 1.00; above 0.5 not counted as a glass). Share of the nominal anions bonded to another one.
```
melt  quench   E - E(S1)  V/V(S1)  Bragg peak  paired anions
   1  at once      +86.5     1.19        0.12           0.03
   2  at once      +80.2     1.15        0.12           0.00
   3  at once      +70.8     1.13        0.18           0.00
   4  at once      +81.3     1.18        0.12           0.00
   5  at once      +79.3     1.15        0.13           0.00
   1  cooled       +76.2     1.19        0.13           0.03
   2  cooled       +66.7     1.17        0.14           0.00
   3  cooled       +67.1     1.18        0.17           0.00
   4  cooled       +71.8     1.18        0.13           0.00
   5  cooled       +73.8     1.19        0.11           0.00
at once: 5 glasses, lowest +70.8, mean +79.6, standard deviation 5.7
cooled: 5 glasses, lowest +66.7, mean +71.1, standard deviation 4.2
```

The samples are small and were cooled in picoseconds, so a real amorphous film would lie lower, and the limit is an upper bound. The standard deviation is between melts, and leaves out the error of the potential. Only lattices were compared, with nothing calculated of the interface or of reactions at it. Matches in large cells often arise by chance.

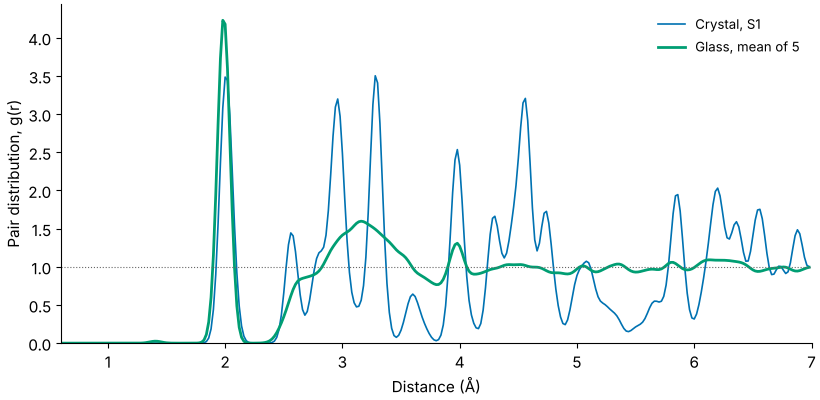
The pair distribution of all atoms in S1 and in the cooled glasses, broadened by 0.05 Å.

Each close polymorph's matches follow. Planes are indexed in the conventional cell on the first line, and a positive strain stretches the film.

```
S1: Pmn2_1, a b c 4.188 58.700 3.984, angles 90.0 90.0 90.0, from DFT
substrates that match: 0 of 29
```

```
S2: P1, a b c 3.972 4.191 58.794, angles 89.8 89.1 90.0, from DFT
substrates that match: 0 of 29
```

```
S3: P1, a b c 4.036 4.077 58.847, angles 90.7 90.9 90.0, from DFT
substrate  face        film plane  cells, film:substrate  area (Å²)  film's strains (%)
Ge         (0 0 1)     (0 0 1)                       1:1       16.0  -0.94 -1.93
GaAs       (0 0 1)     (0 0 1)                       1:1       16.0  -1.02 -2.01
KTaO3      (0 0 1)     (0 0 1)                       1:1       15.9  -1.34 -2.33
LiF        (0 0 1)     (0 0 1)                       1:2       15.8  -1.46 -2.45
MgAl2O4    (0 0 1)     (0 0 1)                       2:1       32.5  -0.10 -1.09
substrates that match: 5 of 29
```

```
S7: P1, a b c 4.015 4.135 59.044, angles 91.4 91.7 90.1, from DFT
substrate  face        film plane  cells, film:substrate  area (Å²)  film's strains (%)
MgAl2O4    (0 0 1)     (0 0 1)                       2:1       32.5  +0.44 -2.49
substrates that match: 1 of 29
```

```
S4: Pm, a b c 3.971 4.235 39.106, angles 90.0 90.0 90.0, from DFT
substrates that match: 0 of 29
```

```
S5: Pm, a b c 3.963 4.237 39.238, angles 90.0 91.9 90.0, from DFT
substrates that match: 0 of 29
```

```
S6: P-1, a b c 3.962 4.223 39.224, angles 90.2 92.5 90.0, from DFT
substrates that match: 0 of 29
```

```
S12: P1, a b c 3.976 4.226 58.878, angles 90.1 90.2 90.0, from DFT
substrates that match: 0 of 29
```

```
S8: P2_1, a b c 4.218 3.960 39.242, angles 90.0 90.1 90.0, from DFT
substrates that match: 0 of 29
```

```
S44: P2/c, a b c 15.574 6.426 6.681, angles 90.0 90.2 90.0, from DFT
substrate  face        film plane  cells, film:substrate  area (Å²)  film's strains (%)
KBr        (0 0 1)     (1 0 0)                       1:2       42.7  +1.73 -2.16
CdTe       (0 0 1)     (1 0 0)                       1:2       42.6  +1.52 -2.36
MgF2       (0 0 1)     (1 0 0)                       1:2       42.2  +1.13 -2.73
TiO2       (0 0 1)     (1 0 0)                       1:2       42.0  +0.86 -2.99
Cu         (1 1 1)     (1 0 0)                      2:15       82.4  -2.04 -2.09
InP        (0 0 1)     (1 0 0)                       2:5       86.6  +2.42 -1.49
substrates that match: 10 of 29, the first 6 shown
```

```
S53: Pc, a b c 15.531 6.536 6.678, angles 90.0 90.1 90.0, from DFT
substrate  face        film plane  cells, film:substrate  area (Å²)  film's strains (%)
MgO        (0 0 1)     (1 0 0)                       1:5       43.8  +1.28 -0.88
KBr        (0 0 1)     (1 0 0)                       1:2       42.7  +0.01 -2.12
CdTe       (0 0 1)     (1 0 0)                       1:2       42.6  -0.19 -2.32
MgF2       (0 0 1)     (1 0 0)                       1:2       42.2  -0.57 -2.70
TiO2       (0 0 1)     (1 0 0)                       1:2       42.0  -0.84 -2.96
InP        (0 0 1)     (1 0 0)                       2:5       86.6  +0.70 -1.45
substrates that match: 10 of 29, the first 6 shown
```

```
S95: Pba2, a b c 6.550 6.632 15.635, angles 90.0 90.0 90.0, from DFT
substrate  face        film plane  cells, film:substrate  area (Å²)  film's strains (%)
MgO        (0 0 1)     (0 0 1)                       1:5       43.8  +1.06 -0.18
KBr        (0 0 1)     (0 0 1)                       1:2       42.7  -0.20 -1.43
CdTe       (0 0 1)     (0 0 1)                       1:2       42.6  -0.40 -1.63
MgF2       (0 0 1)     (0 0 1)                       1:2       42.2  -0.79 -2.01
TiO2       (0 0 1)     (0 0 1)                       1:2       42.0  -1.05 -2.27
InP        (0 0 1)     (0 0 1)                       2:5       86.6  +0.48 -0.76
substrates that match: 10 of 29, the first 6 shown
```

```
S79: Aea2, a b c 6.576 6.577 15.639, angles 90.0 90.0 90.0, from DFT
substrate  face        film plane  cells, film:substrate  area (Å²)  film's strains (%)
KBr        (0 0 1)     (0 0 1)                       1:2       42.7  -0.59 -0.61
MgO        (0 0 1)     (0 0 1)                       1:5       43.8  +0.66 +0.64
CdTe       (0 0 1)     (0 0 1)                       1:2       42.6  -0.80 -0.82
MgF2       (0 0 1)     (0 0 1)                       1:2       42.2  -1.18 -1.20
TiO2       (0 0 1)     (0 0 1)                       1:2       42.0  -1.44 -1.46
InP        (0 0 1)     (0 0 1)                       2:5       86.6  +0.08 +0.06
substrates that match: 11 of 29, the first 6 shown
```

Those substrates' conventional cells, in Å, as relaxed in r²SCAN+rVV10:
```
Ge       Fd-3m     5.654 5.654 5.654
GaAs     F-43m     5.649 5.649 5.649
KTaO3    Pm-3m     3.982 3.982 3.982
LiF      Fm-3m     3.977 3.977 3.977
MgAl2O4  Fd-3m     8.064 8.064 8.064
KBr      Fm-3m     6.537 6.537 6.537
CdTe     F-43m     6.523 6.523 6.523
MgF2     P4_2/mnm  4.595 4.595 3.030
TiO2     P4_2/mnm  4.583 4.583 2.951
Cu       Fm-3m     3.561 3.561 3.561
InP      F-43m     5.887 5.887 5.887
MgO      Fm-3m     4.187 4.187 4.187
```
